# Raman spectra of a single crystal: Na3Hg2HN6O19, polymorph F1

The nominal charges in Na3Hg2HN6O19 are Na +1, Hg +2, H +1, N +5 and O -2.

The state of this polymorph that was run is F1-1.

The modes are from r²SCAN+rVV10, and the response to a field from r²SCAN, in our DFT code.

A single crystal shows a mode's Raman tensor entry by entry. With the laser polarised along i and the analyser along j, a line's area goes as the square of the entry ij, summed over a degenerate mode's partners, times (ν₀ − ν)⁴ (n + 1)/ν, as in a powder. So turning the crystal sorts the lines by symmetry. The tensors are those calculated for the Raman spectrum, in the Cartesian axes of the relaxed cell, and are printed in its log.

The largest area is that of the mode at 3472 cm⁻¹ (A) in the geometry zz, where the squared entry is 109.0970 Å⁴/amu. With that as 100, at 532 nm and 300 K, the areas are:

| cm⁻¹ | Symmetry | xx | yy | zz | yz | xz | xy |
| --- | --- | --- | --- | --- | --- | --- | --- |
| 29.4 | B | 0.0 | 0.0 | 0.0 | 12.7 | 0.0 | 14.0 |
| 33.2 | A | 0.4 | 5.3 | 6.1 | 0.0 | 43.9 | 0.0 |
| 34.6 | A | 28.8 | 63.7 | 0.1 | 0.0 | 7.5 | 0.0 |
| 41.7 | B | 0.0 | 0.0 | 0.0 | 0.1 | 0.0 | 1.4 |
| 43.4 | A | 0.8 | 23.9 | 2.4 | 0.0 | 17.7 | 0.0 |
| 46.1 | B | 0.0 | 0.0 | 0.0 | 24.0 | 0.0 | 0.6 |
| 48.2 | A | 26.4 | 3.1 | 1.3 | 0.0 | 0.6 | 0.0 |
| 53.1 | A | 24.9 | 41.8 | 0.0 | 0.0 | 3.0 | 0.0 |
| 53.8 | B | 0.0 | 0.0 | 0.0 | 2.9 | 0.0 | 14.2 |
| 58.7 | A | 1.5 | 2.2 | 0.1 | 0.0 | 1.9 | 0.0 |
| 62.4 | B | 0.0 | 0.0 | 0.0 | 1.0 | 0.0 | 0.1 |
| 64.6 | A | 25.3 | 2.0 | 37.5 | 0.0 | 0.8 | 0.0 |
| 67.9 | B | 0.0 | 0.0 | 0.0 | 0.0 | 0.0 | 10.7 |
| 71.4 | A | 3.9 | 7.8 | 11.1 | 0.0 | 8.9 | 0.0 |
| 72.8 | B | 0.0 | 0.0 | 0.0 | 6.8 | 0.0 | 29.1 |
| 73.2 | A | 31.9 | 7.5 | 15.5 | 0.0 | 62.1 | 0.0 |
| 78.0 | A | 6.8 | 25.4 | 20.8 | 0.0 | 14.6 | 0.0 |
| 78.6 | B | 0.0 | 0.0 | 0.0 | 0.2 | 0.0 | 2.9 |
| 80.3 | B | 0.0 | 0.0 | 0.0 | 1.4 | 0.0 | 1.4 |
| 83.9 | A | 2.1 | 8.4 | 2.8 | 0.0 | 16.6 | 0.0 |
| 85.9 | B | 0.0 | 0.0 | 0.0 | 1.5 | 0.0 | 23.5 |
| 89.2 | A | 3.8 | 21.2 | 3.6 | 0.0 | 0.1 | 0.0 |
| 91.4 | B | 0.0 | 0.0 | 0.0 | 0.6 | 0.0 | 3.6 |
| 94.8 | B | 0.0 | 0.0 | 0.0 | 14.9 | 0.0 | 8.5 |
| 97.1 | B | 0.0 | 0.0 | 0.0 | 2.3 | 0.0 | 0.8 |
| 97.3 | A | 4.8 | 2.4 | 30.4 | 0.0 | 0.9 | 0.0 |
| 101.2 | A | 2.2 | 50.1 | 0.0 | 0.0 | 3.9 | 0.0 |
| 101.4 | B | 0.0 | 0.0 | 0.0 | 0.5 | 0.0 | 10.2 |
| 103.0 | A | 19.1 | 2.8 | 19.7 | 0.0 | 3.0 | 0.0 |
| 103.1 | B | 0.0 | 0.0 | 0.0 | 3.8 | 0.0 | 10.7 |
| 105.0 | A | 5.4 | 28.3 | 0.5 | 0.0 | 0.1 | 0.0 |
| 108.8 | A | 0.1 | 3.7 | 0.0 | 0.0 | 5.6 | 0.0 |
| 110.0 | B | 0.0 | 0.0 | 0.0 | 0.0 | 0.0 | 0.2 |
| 112.2 | A | 3.7 | 3.8 | 2.2 | 0.0 | 0.1 | 0.0 |
| 113.8 | B | 0.0 | 0.0 | 0.0 | 1.8 | 0.0 | 5.6 |
| 115.5 | A | 57.5 | 20.5 | 1.9 | 0.0 | 9.2 | 0.0 |
| 118.5 | A | 5.5 | 7.3 | 32.3 | 0.0 | 4.3 | 0.0 |
| 120.5 | B | 0.0 | 0.0 | 0.0 | 10.7 | 0.0 | 4.4 |
| 121.9 | A | 1.6 | 0.7 | 19.3 | 0.0 | 0.6 | 0.0 |
| 124.0 | B | 0.0 | 0.0 | 0.0 | 8.0 | 0.0 | 4.6 |
| 124.1 | A | 1.4 | 11.4 | 37.4 | 0.0 | 0.3 | 0.0 |
| 127.0 | B | 0.0 | 0.0 | 0.0 | 1.8 | 0.0 | 1.6 |
| 129.5 | A | 11.9 | 19.9 | 0.4 | 0.0 | 11.1 | 0.0 |
| 129.8 | B | 0.0 | 0.0 | 0.0 | 11.3 | 0.0 | 0.0 |
| 131.3 | B | 0.0 | 0.0 | 0.0 | 0.3 | 0.0 | 1.4 |
| 132.6 | A | 0.2 | 3.1 | 2.0 | 0.0 | 0.5 | 0.0 |
| 134.6 | B | 0.0 | 0.0 | 0.0 | 7.8 | 0.0 | 10.0 |
| 135.0 | A | 1.6 | 19.3 | 0.7 | 0.0 | 1.9 | 0.0 |
| 137.0 | B | 0.0 | 0.0 | 0.0 | 0.1 | 0.0 | 0.0 |
| 140.8 | A | 17.7 | 65.7 | 63.8 | 0.0 | 3.1 | 0.0 |
| 142.2 | A | 0.0 | 0.0 | 0.2 | 0.0 | 12.7 | 0.0 |
| 142.6 | A | 0.9 | 21.6 | 0.7 | 0.0 | 14.9 | 0.0 |
| 146.7 | B | 0.0 | 0.0 | 0.0 | 10.8 | 0.0 | 0.3 |
| 146.8 | B | 0.0 | 0.0 | 0.0 | 8.0 | 0.0 | 1.5 |
| 147.3 | A | 9.4 | 16.6 | 1.2 | 0.0 | 1.3 | 0.0 |
| 149.7 | A | 5.2 | 1.5 | 3.8 | 0.0 | 0.9 | 0.0 |
| 153.4 | A | 9.4 | 0.2 | 30.8 | 0.0 | 8.2 | 0.0 |
| 154.1 | B | 0.0 | 0.0 | 0.0 | 4.1 | 0.0 | 0.1 |
| 154.5 | B | 0.0 | 0.0 | 0.0 | 0.5 | 0.0 | 13.5 |
| 158.4 | A | 18.4 | 14.3 | 20.5 | 0.0 | 3.2 | 0.0 |
| 159.3 | B | 0.0 | 0.0 | 0.0 | 0.0 | 0.0 | 1.3 |
| 161.5 | B | 0.0 | 0.0 | 0.0 | 2.0 | 0.0 | 2.1 |
| 162.5 | A | 0.5 | 1.2 | 10.3 | 0.0 | 9.3 | 0.0 |
| 166.1 | B | 0.0 | 0.0 | 0.0 | 0.6 | 0.0 | 8.9 |
| 169.0 | B | 0.0 | 0.0 | 0.0 | 4.7 | 0.0 | 15.2 |
| 169.4 | A | 26.4 | 9.7 | 1.3 | 0.0 | 1.8 | 0.0 |
| 171.4 | B | 0.0 | 0.0 | 0.0 | 0.6 | 0.0 | 6.7 |
| 172.3 | A | 1.4 | 3.8 | 16.1 | 0.0 | 6.8 | 0.0 |
| 174.5 | A | 8.6 | 4.7 | 27.5 | 0.0 | 1.9 | 0.0 |
| 175.6 | B | 0.0 | 0.0 | 0.0 | 7.8 | 0.0 | 2.2 |
| 179.8 | B | 0.0 | 0.0 | 0.0 | 14.6 | 0.0 | 3.0 |
| 185.1 | B | 0.0 | 0.0 | 0.0 | 0.0 | 0.0 | 1.9 |
| 186.8 | A | 1.1 | 8.9 | 6.1 | 0.0 | 0.1 | 0.0 |
| 187.6 | B | 0.0 | 0.0 | 0.0 | 2.3 | 0.0 | 0.1 |
| 188.7 | A | 6.2 | 0.5 | 0.4 | 0.0 | 5.7 | 0.0 |
| 190.5 | A | 18.4 | 36.2 | 2.8 | 0.0 | 7.4 | 0.0 |
| 193.1 | B | 0.0 | 0.0 | 0.0 | 1.6 | 0.0 | 2.3 |
| 196.7 | B | 0.0 | 0.0 | 0.0 | 0.6 | 0.0 | 6.3 |
| 200.3 | A | 0.1 | 1.2 | 28.0 | 0.0 | 0.5 | 0.0 |
| 203.1 | B | 0.0 | 0.0 | 0.0 | 0.6 | 0.0 | 10.5 |
| 203.8 | A | 0.0 | 17.6 | 1.4 | 0.0 | 0.2 | 0.0 |
| 208.0 | B | 0.0 | 0.0 | 0.0 | 0.1 | 0.0 | 6.7 |
| 209.6 | A | 3.9 | 1.0 | 6.4 | 0.0 | 1.9 | 0.0 |
| 214.4 | A | 1.7 | 9.1 | 11.5 | 0.0 | 0.8 | 0.0 |
| 214.5 | B | 0.0 | 0.0 | 0.0 | 3.2 | 0.0 | 1.2 |
| 218.7 | B | 0.0 | 0.0 | 0.0 | 2.1 | 0.0 | 8.8 |
| 223.9 | A | 19.0 | 12.2 | 16.4 | 0.0 | 0.2 | 0.0 |
| 229.9 | A | 3.5 | 2.3 | 8.8 | 0.0 | 2.1 | 0.0 |
| 230.7 | B | 0.0 | 0.0 | 0.0 | 3.6 | 0.0 | 1.4 |
| 231.5 | B | 0.0 | 0.0 | 0.0 | 0.3 | 0.0 | 5.2 |
| 241.4 | A | 22.9 | 2.3 | 0.1 | 0.0 | 0.8 | 0.0 |
| 247.2 | A | 1.6 | 1.2 | 17.6 | 0.0 | 1.0 | 0.0 |
| 251.4 | B | 0.0 | 0.0 | 0.0 | 0.4 | 0.0 | 2.6 |
| 251.8 | A | 15.5 | 7.1 | 27.8 | 0.0 | 4.1 | 0.0 |
| 262.5 | A | 10.1 | 2.8 | 41.6 | 0.0 | 2.2 | 0.0 |
| 263.0 | B | 0.0 | 0.0 | 0.0 | 0.2 | 0.0 | 0.0 |
| 267.0 | B | 0.0 | 0.0 | 0.0 | 0.1 | 0.0 | 2.3 |
| 272.3 | B | 0.0 | 0.0 | 0.0 | 1.8 | 0.0 | 1.1 |
| 272.4 | A | 0.3 | 25.7 | 0.4 | 0.0 | 3.9 | 0.0 |
| 281.6 | B | 0.0 | 0.0 | 0.0 | 0.5 | 0.0 | 0.7 |
| 291.1 | A | 33.3 | 17.1 | 48.0 | 0.0 | 3.1 | 0.0 |
| 389.4 | B | 0.0 | 0.0 | 0.0 | 0.2 | 0.0 | 0.0 |
| 391.1 | A | 14.2 | 18.3 | 63.8 | 0.0 | 0.7 | 0.0 |
| 448.1 | B | 0.0 | 0.0 | 0.0 | 0.2 | 0.0 | 0.4 |
| 449.2 | A | 0.1 | 16.7 | 6.9 | 0.0 | 5.1 | 0.0 |
| 712.6 | A | 0.0 | 1.3 | 0.0 | 0.0 | 0.1 | 0.0 |
| 712.8 | B | 0.0 | 0.0 | 0.0 | 0.1 | 0.0 | 0.5 |
| 714.1 | B | 0.0 | 0.0 | 0.0 | 0.3 | 0.0 | 0.1 |
| 714.4 | A | 0.9 | 0.8 | 1.1 | 0.0 | 1.2 | 0.0 |
| 721.0 | B | 0.0 | 0.0 | 0.0 | 0.7 | 0.0 | 0.5 |
| 721.3 | A | 0.2 | 9.9 | 2.4 | 0.0 | 0.0 | 0.0 |
| 721.8 | B | 0.0 | 0.0 | 0.0 | 0.1 | 0.0 | 1.0 |
| 721.9 | A | 1.3 | 0.2 | 0.2 | 0.0 | 1.0 | 0.0 |
| 726.1 | B | 0.0 | 0.0 | 0.0 | 1.3 | 0.0 | 0.0 |
| 726.2 | A | 0.4 | 3.0 | 0.7 | 0.0 | 1.5 | 0.0 |
| 730.8 | B | 0.0 | 0.0 | 0.0 | 2.3 | 0.0 | 2.2 |
| 731.1 | A | 1.1 | 4.1 | 0.0 | 0.0 | 0.4 | 0.0 |
| 740.5 | B | 0.0 | 0.0 | 0.0 | 0.3 | 0.0 | 0.5 |
| 740.8 | A | 0.5 | 1.4 | 0.2 | 0.0 | 0.1 | 0.0 |
| 741.8 | B | 0.0 | 0.0 | 0.0 | 0.0 | 0.0 | 0.1 |
| 742.6 | A | 0.3 | 1.3 | 0.1 | 0.0 | 0.3 | 0.0 |
| 749.3 | B | 0.0 | 0.0 | 0.0 | 0.6 | 0.0 | 0.0 |
| 749.5 | A | 0.9 | 0.6 | 0.0 | 0.0 | 0.4 | 0.0 |
| 754.8 | B | 0.0 | 0.0 | 0.0 | 0.1 | 0.0 | 0.2 |
| 754.9 | A | 0.2 | 1.8 | 1.3 | 0.0 | 1.1 | 0.0 |
| 756.1 | A | 4.3 | 7.5 | 17.9 | 0.0 | 0.0 | 0.0 |
| 756.5 | B | 0.0 | 0.0 | 0.0 | 0.1 | 0.0 | 0.1 |
| 757.3 | A | 7.4 | 4.1 | 0.9 | 0.0 | 0.0 | 0.0 |
| 757.5 | B | 0.0 | 0.0 | 0.0 | 0.1 | 0.0 | 0.0 |
| 799.7 | B | 0.0 | 0.0 | 0.0 | 0.2 | 0.0 | 0.0 |
| 799.7 | A | 0.0 | 0.4 | 0.0 | 0.0 | 0.1 | 0.0 |
| 800.2 | A | 0.3 | 0.1 | 1.4 | 0.0 | 0.0 | 0.0 |
| 801.6 | B | 0.0 | 0.0 | 0.0 | 0.8 | 0.0 | 0.1 |
| 809.6 | B | 0.0 | 0.0 | 0.0 | 0.3 | 0.0 | 0.4 |
| 809.8 | A | 2.4 | 2.0 | 0.6 | 0.0 | 0.1 | 0.0 |
| 810.5 | B | 0.0 | 0.0 | 0.0 | 0.0 | 0.0 | 0.0 |
| 810.8 | A | 0.1 | 0.0 | 0.0 | 0.0 | 0.0 | 0.0 |
| 818.7 | A | 0.0 | 0.0 | 0.0 | 0.0 | 0.1 | 0.0 |
| 818.7 | B | 0.0 | 0.0 | 0.0 | 0.2 | 0.0 | 0.5 |
| 819.7 | A | 0.1 | 0.0 | 0.1 | 0.0 | 0.0 | 0.0 |
| 820.2 | B | 0.0 | 0.0 | 0.0 | 0.1 | 0.0 | 0.1 |
| 839.5 | B | 0.0 | 0.0 | 0.0 | 0.0 | 0.0 | 0.0 |
| 841.4 | A | 0.1 | 0.2 | 0.0 | 0.0 | 3.6 | 0.0 |
| 1046.8 | A | 0.5 | 5.7 | 24.4 | 0.0 | 0.1 | 0.0 |
| 1048.7 | B | 0.0 | 0.0 | 0.0 | 0.8 | 0.0 | 1.9 |
| 1069.6 | B | 0.0 | 0.0 | 0.0 | 1.0 | 0.0 | 0.7 |
| 1069.7 | A | 3.2 | 0.2 | 0.9 | 0.0 | 0.1 | 0.0 |
| 1071.0 | B | 0.0 | 0.0 | 0.0 | 0.7 | 0.0 | 2.4 |
| 1071.4 | A | 8.6 | 10.3 | 3.3 | 0.0 | 0.8 | 0.0 |
| 1072.4 | B | 0.0 | 0.0 | 0.0 | 5.8 | 0.0 | 2.9 |
| 1072.5 | A | 14.3 | 28.4 | 31.3 | 0.0 | 4.6 | 0.0 |
| 1082.3 | B | 0.0 | 0.0 | 0.0 | 3.8 | 0.0 | 0.1 |
| 1082.3 | A | 14.8 | 16.5 | 17.1 | 0.0 | 3.3 | 0.0 |
| 1082.9 | B | 0.0 | 0.0 | 0.0 | 0.7 | 0.0 | 6.0 |
| 1083.3 | A | 8.7 | 9.8 | 15.1 | 0.0 | 1.7 | 0.0 |
| 1083.9 | B | 0.0 | 0.0 | 0.0 | 0.1 | 0.0 | 0.0 |
| 1084.2 | A | 41.7 | 51.5 | 34.7 | 0.0 | 2.6 | 0.0 |
| 1302.0 | A | 0.8 | 16.2 | 12.5 | 0.0 | 0.7 | 0.0 |
| 1312.6 | B | 0.0 | 0.0 | 0.0 | 0.5 | 0.0 | 1.2 |
| 1315.8 | A | 0.4 | 0.1 | 0.1 | 0.0 | 3.7 | 0.0 |
| 1317.0 | B | 0.0 | 0.0 | 0.0 | 6.4 | 0.0 | 0.2 |
| 1323.4 | A | 1.6 | 1.1 | 14.2 | 0.0 | 5.0 | 0.0 |
| 1340.2 | B | 0.0 | 0.0 | 0.0 | 0.0 | 0.0 | 1.0 |
| 1345.3 | A | 0.0 | 0.0 | 0.2 | 0.0 | 0.0 | 0.0 |
| 1347.2 | B | 0.0 | 0.0 | 0.0 | 0.7 | 0.0 | 2.8 |
| 1352.6 | A | 0.0 | 0.2 | 0.7 | 0.0 | 2.7 | 0.0 |
| 1364.9 | B | 0.0 | 0.0 | 0.0 | 0.0 | 0.0 | 0.0 |
| 1369.7 | A | 10.6 | 2.9 | 7.9 | 0.0 | 0.1 | 0.0 |
| 1381.1 | B | 0.0 | 0.0 | 0.0 | 0.0 | 0.0 | 1.6 |
| 1438.7 | A | 3.1 | 0.0 | 12.3 | 0.0 | 0.7 | 0.0 |
| 1439.0 | B | 0.0 | 0.0 | 0.0 | 0.2 | 0.0 | 0.0 |
| 1440.9 | A | 2.0 | 0.4 | 2.1 | 0.0 | 7.0 | 0.0 |
| 1455.3 | A | 0.2 | 0.1 | 0.3 | 0.0 | 9.6 | 0.0 |
| 1456.5 | B | 0.0 | 0.0 | 0.0 | 0.8 | 0.0 | 2.1 |
| 1464.1 | A | 0.2 | 11.9 | 1.7 | 0.0 | 0.1 | 0.0 |
| 1466.6 | B | 0.0 | 0.0 | 0.0 | 1.3 | 0.0 | 1.3 |
| 1472.6 | B | 0.0 | 0.0 | 0.0 | 2.3 | 0.0 | 0.0 |
| 1480.1 | A | 0.1 | 0.0 | 6.2 | 0.0 | 3.4 | 0.0 |
| 1489.0 | A | 16.1 | 7.2 | 39.7 | 0.0 | 1.3 | 0.0 |
| 1493.4 | B | 0.0 | 0.0 | 0.0 | 0.4 | 0.0 | 5.1 |
| 1501.2 | B | 0.0 | 0.0 | 0.0 | 18.3 | 0.0 | 3.5 |
| 3471.7 | A | 15.0 | 4.4 | 100.0 | 0.0 | 5.9 | 0.0 |
| 3473.7 | B | 0.0 | 0.0 | 0.0 | 0.3 | 0.0 | 5.8 |

The polar modes' values are for transverse waves, and a geometry that makes a longitudinal or an oblique wave would shift them.

The Raman tensors are static ones, which hold for a laser well below the crystal's electronic transitions. On its k-mesh, r²SCAN+rVV10 gives a gap of 3.01 eV and a smallest direct gap of 3.03 eV. The r²SCAN run for the field gives a gap of 3.03 eV on its own mesh. HSE06 gives 4.42 eV, on the mesh of its run in a field. The laser's 2.33 eV is 0.68 eV below the smallest calculated gap, where the approach to resonance can already strengthen some lines more than others.

These gaps are only a guide to where absorption starts, since semilocal functionals tend to make gaps too small, a k-mesh can miss the band edges, and excitons are left out. The modes' frequencies and symmetries don't depend on the laser, but the strengths are those of scattering far from resonance, and a spectrum measured with this laser may have different ones.

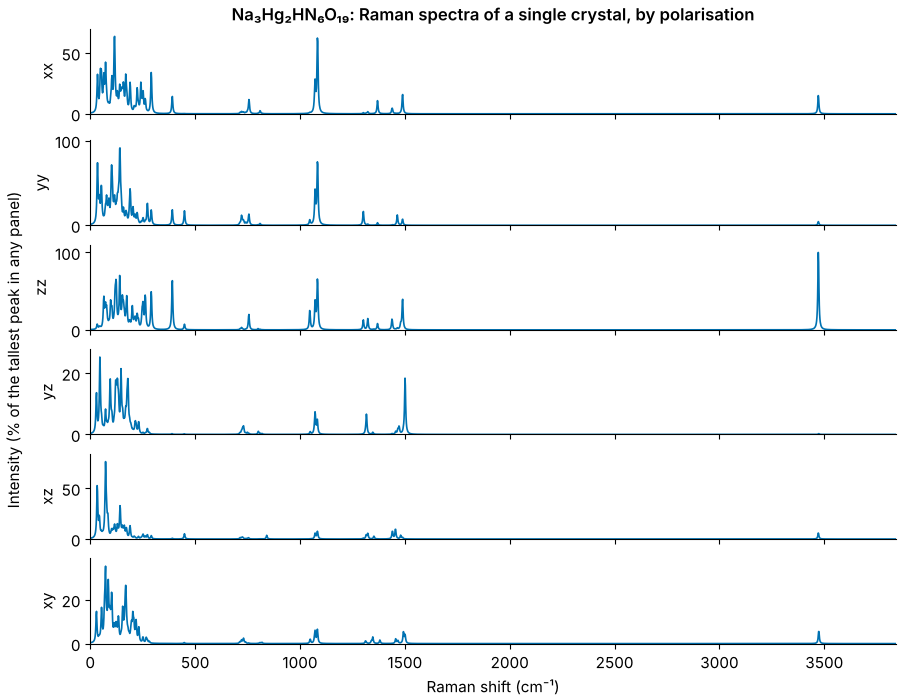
The Raman spectra of a single crystal of polymorph F1 of Na3Hg2HN6O19 at 532 nm and 300 K, with resonance left out. Each panel's two letters are the Cartesian axes along which the incoming and the scattered light are polarised, and each has its own scale. Lines are drawn 6 cm⁻¹ wide.
